# Growing a film: the amorphous limit and substrates: Rb3Er2Cl3O12, polymorph S9

The nominal charges in Rb3Er2Cl3O12 are Rb +1, Er +3, Cl +5 and O -2.

Five copies of S1, of 120 atoms each, were melted in the learned potential at 2500 K, which is superheated and no melting point, and held there for 8 ps. Each liquid was relaxed as it stood, and also cooled from 1875 to 500 K at 43 K/ps and then relaxed.

To melt it, the crystal was expanded and heated in steps. The slowest element's mean square displacement in each step, as the median of the five, and then in each held liquid over its second half:
```
1200 K  1.36 Å²
1600 K  0.97 Å²
2000 K  1.37 Å²
2500 K  4.30 Å²
in the liquids: 8.2 13.0 10.2 11.5 8.0 Å²
```

Energies in meV/atom at 0 K. Strongest Bragg peak (S1 has 0.56; above 0.5 not counted as a glass). Share of the nominal anions bonded to another one.
```
melt  quench   E - E(S1)  V/V(S1)  Bragg peak  paired anions
   1  at once     +117.5     1.06        0.14           0.85
   2  at once      +88.5     1.06        0.14           0.86
   3  at once     +123.1     1.03        0.17           0.86
   4  at once     +103.2     1.10        0.13           0.79  not fully relaxed
   5  at once      +96.3     1.07        0.14           0.81
   1  cooled       +74.0     1.12        0.13           0.83
   2  cooled       +86.5     1.19        0.12           0.81
   3  cooled       +71.0     1.14        0.13           0.86
   4  cooled       +87.6     1.13        0.12           0.79  not fully relaxed
   5  cooled       +81.4     1.09        0.18           0.81
at once: 5 glasses, lowest +88.5, mean +105.7, standard deviation 14.4
cooled: 5 glasses, lowest +71.0, mean +80.1, standard deviation 7.4
```

The samples are small and were cooled in picoseconds, so a real amorphous film would lie lower, and the limit is an upper bound. The standard deviation is between melts, and leaves out the error of the potential. Only lattices were compared, with nothing calculated of the interface or of reactions at it. Matches in large cells often arise by chance.

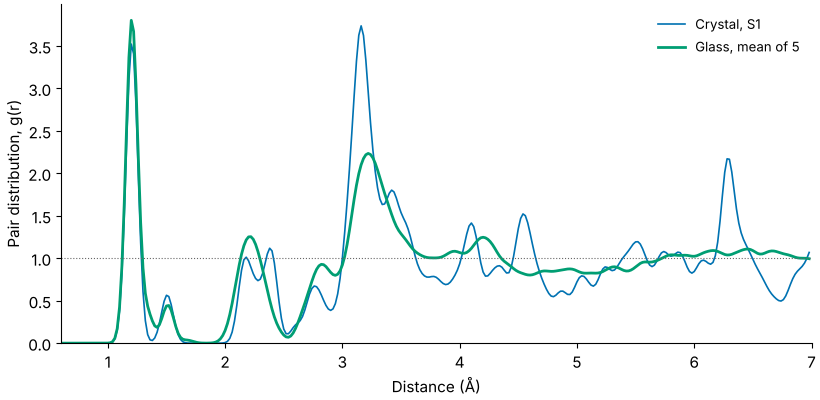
The pair distribution of all atoms in S1 and in the cooled glasses, broadened by 0.05 Å.

Each close polymorph's matches follow. Planes are indexed in the conventional cell on the first line, and a positive strain stretches the film.

```
S9: P1, a b c 6.331 6.600 19.667, angles 92.4 95.7 99.2, from DFT
substrate  face        film plane  cells, film:substrate  area (Å²)  film's strains (%)
CaF2       (1 1 0)     (0 0 1)                       2:4       82.9  +0.98 -0.52
Si         (1 1 0)     (0 0 1)                       2:4       83.5  +1.38 -0.12
GaP        (1 1 0)     (0 0 1)                       2:4       83.7  +1.47 -0.04
Cu         (1 1 1)     (0 0 1)                      2:15       82.4  +1.62 -1.76
SrTiO3     (1 1 0)     (0 0 1)                       2:4       85.9  +2.81 +1.29
substrates that match: 5 of 29
```

```
S25: P1, a b c 6.350 6.604 20.278, angles 85.8 83.3 81.0, from DFT
substrate  face        film plane  cells, film:substrate  area (Å²)  film's strains (%)
CaF2       (1 1 0)     (0 0 1)                       2:4       82.9  +0.93 -0.87
Si         (1 1 0)     (0 0 1)                       2:4       83.5  +1.33 -0.47
GaP        (1 1 0)     (0 0 1)                       2:4       83.7  +1.42 -0.39
Cu         (1 1 1)     (0 0 1)                      2:15       82.4  +1.59 -2.13
SrTiO3     (1 1 0)     (0 0 1)                       2:4       85.9  +2.76 +0.93
substrates that match: 5 of 29
```

```
S3: P1, a b c 6.340 6.608 19.506, angles 83.7 87.1 81.3, from DFT
substrate  face        film plane  cells, film:substrate  area (Å²)  film's strains (%)
CaF2       (1 1 0)     (0 0 1)                       2:4       82.9  +1.22 -1.16
Si         (1 1 0)     (0 0 1)                       2:4       83.5  +1.63 -0.76
GaP        (1 1 0)     (0 0 1)                       2:4       83.7  +1.72 -0.68
Cu         (1 1 1)     (0 0 1)                      2:15       82.4  +1.84 -2.36
substrates that match: 4 of 29
```

```
S2: P1, a b c 6.263 6.307 20.309, angles 92.9 94.7 90.4, from DFT
substrate  face        film plane  cells, film:substrate  area (Å²)  film's strains (%)
LiF        (0 0 1)     (0 0 1)                       1:5       39.5  +0.58 -0.46
KCl        (0 0 1)     (0 0 1)                       1:2       38.8  -0.35 -1.38
BaF2       (0 0 1)     (0 0 1)                       1:2       38.0  -1.38 -2.40
MgO        (0 0 1)     (0 0 1)                       2:9       78.9  +0.44 -0.60
KTaO3      (0 0 1)     (0 0 1)                       2:5       79.3  +0.70 -0.34
GaAs       (0 0 1)     (0 0 1)                       2:5       79.8  +1.02 -0.02
substrates that match: 9 of 29, the first 6 shown
```

```
S17: P1, a b c 6.263 6.292 21.121, angles 85.6 82.8 89.5, from DFT
substrate  face        film plane  cells, film:substrate  area (Å²)  film's strains (%)
LiF        (0 0 1)     (0 0 1)                       1:5       39.5  +0.65 -0.30
KCl        (0 0 1)     (0 0 1)                       1:2       38.8  -0.28 -1.22
BaF2       (0 0 1)     (0 0 1)                       1:2       38.0  -1.31 -2.24
MgO        (0 0 1)     (0 0 1)                       2:9       78.9  +0.51 -0.43
KTaO3      (0 0 1)     (0 0 1)                       2:5       79.3  +0.77 -0.18
GaAs       (0 0 1)     (0 0 1)                       2:5       79.8  +1.10 +0.15
substrates that match: 9 of 29, the first 6 shown
```

```
S7: P1, a b c 6.215 6.270 20.125, angles 91.6 94.1 90.9, from DFT
substrate  face        film plane  cells, film:substrate  area (Å²)  film's strains (%)
KCl        (0 0 1)     (0 0 1)                       1:2       38.8  +0.70 -1.07
LiF        (0 0 1)     (0 0 1)                       1:5       39.5  +1.64 -0.14
BaF2       (0 0 1)     (0 0 1)                       1:2       38.0  -0.34 -2.09
NaCl       (0 0 1)     (0 0 1)                       2:5       77.0  +0.31 -1.45
MgO        (0 0 1)     (0 0 1)                       2:9       78.9  +1.50 -0.28
KTaO3      (0 0 1)     (0 0 1)                       2:5       79.3  +1.76 -0.02
substrates that match: 9 of 29, the first 6 shown
```

```
S18: P1, a b c 6.218 6.267 21.264, angles 94.5 97.9 91.2, from DFT
substrate  face        film plane  cells, film:substrate  area (Å²)  film's strains (%)
KCl        (0 0 1)     (0 0 1)                       1:2       38.8  +0.91 -1.26
LiF        (0 0 1)     (0 0 1)                       1:5       39.5  +1.85 -0.34
BaF2       (0 0 1)     (0 0 1)                       1:2       38.0  -0.13 -2.28
NaCl       (0 0 1)     (0 0 1)                       2:5       77.0  +0.52 -1.64
MgO        (0 0 1)     (0 0 1)                       2:9       78.9  +1.71 -0.48
KTaO3      (0 0 1)     (0 0 1)                       2:5       79.3  +1.97 -0.22
substrates that match: 9 of 29, the first 6 shown
```

```
S8: P1, a b c 6.214 6.278 20.363, angles 90.1 96.5 91.0, from DFT
substrate  face        film plane  cells, film:substrate  area (Å²)  film's strains (%)
KCl        (0 0 1)     (0 0 1)                       1:2       38.8  +0.79 -1.27
LiF        (0 0 1)     (0 0 1)                       1:5       39.5  +1.73 -0.35
BaF2       (0 0 1)     (0 0 1)                       1:2       38.0  -0.25 -2.29
MgO        (0 0 1)     (0 0 1)                       2:9       78.9  +1.59 -0.49
NaCl       (0 0 1)     (0 0 1)                       2:5       77.0  +0.40 -1.65
KTaO3      (0 0 1)     (0 0 1)                       2:5       79.3  +1.85 -0.23
substrates that match: 9 of 29, the first 6 shown
```

```
S1: P1, a b c 6.274 6.301 20.362, angles 96.2 93.4 90.5, from DFT
substrate  face        film plane  cells, film:substrate  area (Å²)  film's strains (%)
LiF        (0 0 1)     (0 0 1)                       1:5       39.5  +0.52 -0.50
KCl        (0 0 1)     (0 0 1)                       1:2       38.8  -0.40 -1.42
BaF2       (0 0 1)     (0 0 1)                       1:2       38.0  -1.43 -2.44
MgO        (0 0 1)     (0 0 1)                       2:9       78.9  +0.39 -0.63
KTaO3      (0 0 1)     (0 0 1)                       2:5       79.3  +0.65 -0.38
GaAs       (0 0 1)     (0 0 1)                       2:5       79.8  +0.97 -0.06
substrates that match: 9 of 29, the first 6 shown
```

```
S4: P1, a b c 6.243 6.264 20.250, angles 96.0 94.7 90.2, from DFT
substrate  face        film plane  cells, film:substrate  area (Å²)  film's strains (%)
KCl        (0 0 1)     (0 0 1)                       1:2       38.8  -0.14 -0.59
LiF        (0 0 1)     (0 0 1)                       1:5       39.5  +0.79 +0.33
BaF2       (0 0 1)     (0 0 1)                       1:2       38.0  -1.18 -1.62
MgO        (0 0 1)     (0 0 1)                       2:9       78.9  +0.65 +0.20
KTaO3      (0 0 1)     (0 0 1)                       2:5       79.3  +0.91 +0.45
NaCl       (0 0 1)     (0 0 1)                       2:5       77.0  -0.53 -0.98
substrates that match: 10 of 29, the first 6 shown
```

```
S5: P1, a b c 6.224 6.256 20.366, angles 91.3 93.4 90.3, from DFT
substrate  face        film plane  cells, film:substrate  area (Å²)  film's strains (%)
KCl        (0 0 1)     (0 0 1)                       1:2       38.8  +0.20 -0.50
LiF        (0 0 1)     (0 0 1)                       1:5       39.5  +1.13 +0.42
BaF2       (0 0 1)     (0 0 1)                       1:2       38.0  -0.84 -1.53
NaCl       (0 0 1)     (0 0 1)                       2:5       77.0  -0.19 -0.88
MgO        (0 0 1)     (0 0 1)                       2:9       78.9  +1.00 +0.29
KTaO3      (0 0 1)     (0 0 1)                       2:5       79.3  +1.25 +0.55
substrates that match: 11 of 29, the first 6 shown
```

```
S6: P1, a b c 6.241 6.259 20.368, angles 93.5 94.6 90.1, from DFT
substrate  face        film plane  cells, film:substrate  area (Å²)  film's strains (%)
KCl        (0 0 1)     (0 0 1)                       1:2       38.8  -0.16 -0.46
LiF        (0 0 1)     (0 0 1)                       1:5       39.5  +0.77 +0.46
BaF2       (0 0 1)     (0 0 1)                       1:2       38.0  -1.19 -1.49
MgO        (0 0 1)     (0 0 1)                       2:9       78.9  +0.64 +0.33
NaCl       (0 0 1)     (0 0 1)                       2:5       77.0  -0.54 -0.85
KTaO3      (0 0 1)     (0 0 1)                       2:5       79.3  +0.89 +0.58
substrates that match: 11 of 29, the first 6 shown
```

Those substrates' conventional cells, in Å, as relaxed in r²SCAN+rVV10:
```
CaF2     Fm-3m     5.413 5.413 5.413
Si       Fd-3m     5.434 5.434 5.434
GaP      F-43m     5.439 5.439 5.439
Cu       Fm-3m     3.561 3.561 3.561
SrTiO3   Pm-3m     3.897 3.897 3.897
LiF      Fm-3m     3.977 3.977 3.977
KCl      Fm-3m     6.230 6.230 6.230
BaF2     Fm-3m     6.166 6.166 6.166
MgO      Fm-3m     4.187 4.187 4.187
KTaO3    Pm-3m     3.982 3.982 3.982
GaAs     F-43m     5.649 5.649 5.649
NaCl     Fm-3m     5.551 5.551 5.551
```
